# Absorption with the atoms in motion: SrLi2ThO4, polymorph F1

The nominal charges in SrLi2ThO4 are Sr +2, Li +1, Th +4 and O -2.

## Absorption with the atoms in motion, of SrLi2ThO4 in polymorph F1

Structure: F1-1 (P-1), 16 atoms; these results are for that ordering alone

Displacing a supercell's atoms lets light drive transitions that the static crystal forbids, by momentum or by symmetry, and it shifts and smears the allowed ones. So the independent-particle spectrum of the main supercell of 96 atoms, from the calculation of the gap against temperature, is compared at rest and as displaced for 300 K. Each is VASP's, in r²SCAN+rVV10 at the held density, on a 3×3×2 mesh of 9 distinct wave vectors, with Gaussians of 0.1 eV. It is used up to 6.40 eV, within which the empty bands cover every transition. The density comes from one wave vector and the mesh need not have the crystal's symmetry, so directions that should be alike can differ a little.

### At rest

The least gap on the mesh is 4.7109 eV. VASP printed these diagonal components:

```
  frequency dependent IMAGINARY DIELECTRIC FUNCTION (independent particle, no local field effects) density-density
     E(ev)      X         Y         Z
    4.000000    0.000000    0.000000    0.000000
    4.100000    0.000000    0.000000    0.000000
    4.200000    0.000000    0.000000    0.000000
    4.300000    0.000000    0.000000    0.000000
    4.400000    0.000000    0.000000    0.000000
    4.500000    0.000004    0.000035    0.000000
    4.600000    0.000536    0.004229    0.000062
    4.700000    0.015886    0.077602    0.001675
    4.800000    0.105295    0.278573    0.012463
    4.900000    0.158798    0.332669    0.028303
    5.000000    0.113388    0.434636    0.050170
    5.100000    0.122216    0.490507    0.134244
    5.200000    0.212984    0.476552    0.254363
    5.300000    0.425231    0.655938    0.403561
    5.400000    0.734067    0.894490    0.610093
    5.500000    1.086987    1.268325    0.760610
    5.600000    1.325235    1.352508    0.859752
    5.700000    1.363855    1.495319    0.965217
    5.800000    1.718034    1.947450    1.133281
    5.900000    2.045592    2.237981    1.382440
    6.000000    2.448442    2.611720    1.675725
    6.100000    2.898960    3.284028    1.839670
    6.200000    3.344124    4.350475    2.111990
    6.300000    3.420240    5.135490    2.327603
    6.400000    3.375614    5.081254    2.627379
```

### At 300 K, pattern 1, forward

The least gap on the mesh is 4.4560 eV. VASP printed these diagonal components:

```
  frequency dependent IMAGINARY DIELECTRIC FUNCTION (independent particle, no local field effects) density-density
     E(ev)      X         Y         Z
    4.000000    0.000000    0.000000    0.000000
    4.100000    0.000000    0.000000    0.000000
    4.200000    0.000002    0.000009    0.000000
    4.300000    0.000327    0.001152    0.000053
    4.400000    0.010524    0.025280    0.001539
    4.500000    0.056683    0.110862    0.009770
    4.600000    0.080153    0.151112    0.024444
    4.700000    0.095562    0.199489    0.044730
    4.800000    0.148468    0.288916    0.083730
    4.900000    0.235173    0.386174    0.145586
    5.000000    0.349279    0.570514    0.226941
    5.100000    0.464736    0.720947    0.306516
    5.200000    0.601381    0.825011    0.387053
    5.300000    0.724278    0.984658    0.518300
    5.400000    0.868522    1.180565    0.644493
    5.500000    1.133396    1.399195    0.789717
    5.600000    1.472716    1.654953    0.976810
    5.700000    1.784958    1.948125    1.143027
    5.800000    2.029711    2.300814    1.299826
    5.900000    2.333916    2.641737    1.533284
    6.000000    2.645959    3.018665    1.759037
    6.100000    2.937889    3.502757    1.993655
    6.200000    3.217247    3.979784    2.306584
    6.300000    3.528616    4.352529    2.656509
    6.400000    3.856105    4.489762    2.940052
```

### At 300 K, pattern 1, reversed

The least gap on the mesh is 4.4479 eV. VASP printed these diagonal components:

```
  frequency dependent IMAGINARY DIELECTRIC FUNCTION (independent particle, no local field effects) density-density
     E(ev)      X         Y         Z
    4.000000    0.000000    0.000000    0.000000
    4.100000    0.000000    0.000000    0.000000
    4.200000    0.000002    0.000024    0.000000
    4.300000    0.000206    0.001804    0.000049
    4.400000    0.006511    0.023390    0.001135
    4.500000    0.044762    0.078911    0.005787
    4.600000    0.081210    0.127656    0.014154
    4.700000    0.105188    0.198740    0.040613
    4.800000    0.160002    0.288717    0.082627
    4.900000    0.218238    0.354742    0.134256
    5.000000    0.321211    0.422759    0.228457
    5.100000    0.502529    0.570167    0.385560
    5.200000    0.660611    0.740283    0.518872
    5.300000    0.740042    0.881686    0.603996
    5.400000    0.902487    1.119600    0.762246
    5.500000    1.166363    1.317535    0.963084
    5.600000    1.459446    1.513698    1.117328
    5.700000    1.794541    1.830801    1.281228
    5.800000    2.097654    2.124746    1.496673
    5.900000    2.361306    2.526647    1.700719
    6.000000    2.648608    3.072752    1.922857
    6.100000    3.021121    3.510921    2.133883
    6.200000    3.343081    3.954739    2.389754
    6.300000    3.525820    4.364536    2.670132
    6.400000    3.859131    4.543920    2.985462
```

### At 300 K, pattern 2, forward

The least gap on the mesh is 4.4385 eV. VASP printed these diagonal components:

```
  frequency dependent IMAGINARY DIELECTRIC FUNCTION (independent particle, no local field effects) density-density
     E(ev)      X         Y         Z
    4.000000    0.000000    0.000000    0.000000
    4.100000    0.000000    0.000000    0.000000
    4.200000    0.000002    0.000011    0.000000
    4.300000    0.000261    0.001948    0.000072
    4.400000    0.007988    0.055742    0.002552
    4.500000    0.046326    0.300502    0.018111
    4.600000    0.075809    0.405191    0.036748
    4.700000    0.125071    0.313154    0.070495
    4.800000    0.189921    0.353129    0.137215
    4.900000    0.220046    0.453420    0.186340
    5.000000    0.324403    0.625257    0.267711
    5.100000    0.452216    0.755952    0.367933
    5.200000    0.626861    0.863116    0.478148
    5.300000    0.843949    1.036237    0.582392
    5.400000    1.039319    1.321982    0.713269
    5.500000    1.311316    1.580603    0.881787
    5.600000    1.586279    1.886552    1.042193
    5.700000    1.893520    2.212475    1.207893
    5.800000    2.127863    2.490183    1.394883
    5.900000    2.363744    2.903215    1.593718
    6.000000    2.627331    3.400394    1.794473
    6.100000    2.923752    3.795450    2.048085
    6.200000    3.234301    4.094554    2.299644
    6.300000    3.597541    4.270030    2.566930
    6.400000    4.061065    4.471524    2.783890
```

### At 300 K, pattern 2, reversed

The least gap on the mesh is 4.4215 eV. VASP printed these diagonal components:

```
  frequency dependent IMAGINARY DIELECTRIC FUNCTION (independent particle, no local field effects) density-density
     E(ev)      X         Y         Z
    4.000000    0.000000    0.000000    0.000000
    4.100000    0.000000    0.000000    0.000000
    4.200000    0.000009    0.000053    0.000003
    4.300000    0.000987    0.004579    0.000254
    4.400000    0.019684    0.070526    0.004995
    4.500000    0.083657    0.239615    0.026344
    4.600000    0.124099    0.303930    0.052875
    4.700000    0.146769    0.301594    0.080509
    4.800000    0.169661    0.295343    0.136850
    4.900000    0.239264    0.379578    0.206776
    5.000000    0.327306    0.528272    0.287440
    5.100000    0.439056    0.678624    0.395929
    5.200000    0.649085    0.805129    0.534798
    5.300000    0.896359    0.967280    0.637337
    5.400000    1.062338    1.128924    0.782949
    5.500000    1.311267    1.350750    0.948126
    5.600000    1.641139    1.610249    1.086987
    5.700000    1.891807    1.977070    1.236244
    5.800000    2.162809    2.410563    1.464710
    5.900000    2.470374    2.902499    1.721696
    6.000000    2.786522    3.507459    2.003027
    6.100000    3.048138    3.893711    2.239810
    6.200000    3.298225    4.064774    2.471210
    6.300000    3.631313    4.232147    2.771684
    6.400000    3.948409    4.387508    3.131089
```

### The onset and the weight

VASP's data file has the same curves more finely. Averaged over the three directions, over steps of 0.02 eV, and over each pair of arrangements, they are:

```
E (eV), at rest, pattern 1, pattern 2
4.24 0.0000 0.0000 0.0001
4.26 0.0000 0.0001 0.0003
4.28 0.0000 0.0003 0.0006
4.30 0.0000 0.0006 0.0014
4.32 0.0000 0.0013 0.0029
4.34 0.0000 0.0024 0.0055
4.36 0.0000 0.0043 0.0100
4.38 0.0000 0.0072 0.0170
4.40 0.0000 0.0115 0.0271
4.42 0.0000 0.0173 0.0408
4.44 0.0000 0.0245 0.0580
4.46 0.0000 0.0330 0.0777
4.48 0.0000 0.0421 0.0986
4.50 0.0000 0.0511 0.1189
4.52 0.0000 0.0593 0.1367
4.54 0.0001 0.0662 0.1505
4.56 0.0003 0.0716 0.1597
4.58 0.0007 0.0760 0.1647
4.60 0.0017 0.0798 0.1663
4.62 0.0034 0.0839 0.1662
4.64 0.0067 0.0890 0.1658
4.66 0.0120 0.0956 0.1664
4.68 0.0202 0.1040 0.1688
4.70 0.0320 0.1141 0.1730
4.72 0.0475 0.1255 0.1791
4.74 0.0666 0.1378 0.1866
4.76 0.0882 0.1503 0.1950
4.78 0.1106 0.1629 0.2041
4.80 0.1319 0.1754 0.2137
4.82 0.1498 0.1880 0.2242
4.84 0.1628 0.2010 0.2357
4.86 0.1703 0.2147 0.2488
4.88 0.1731 0.2296 0.2638
4.90 0.1733 0.2458 0.2810
4.92 0.1732 0.2637 0.3005
4.94 0.1751 0.2833 0.3220
4.96 0.1803 0.3049 0.3450
4.98 0.1887 0.3282 0.3690
5.00 0.1994 0.3533 0.3934
5.02 0.2111 0.3797 0.4178
5.04 0.2224 0.4071 0.4420
5.06 0.2326 0.4351 0.4661
5.08 0.2413 0.4635 0.4903
5.10 0.2489 0.4917 0.5150
5.12 0.2563 0.5196 0.5408
5.14 0.2648 0.5468 0.5681
5.16 0.2763 0.5730 0.5970
5.18 0.2926 0.5981 0.6276
5.20 0.3151 0.6222 0.6596
5.22 0.3439 0.6454 0.6926
5.24 0.3780 0.6683 0.7262
5.26 0.4157 0.6916 0.7599
5.28 0.4550 0.7160 0.7936
5.30 0.4950 0.7423 0.8273
5.32 0.5363 0.7711 0.8612
5.34 0.5805 0.8027 0.8957
5.36 0.6298 0.8371 0.9315
5.38 0.6853 0.8740 0.9689
5.40 0.7464 0.9131 1.0082
5.42 0.8107 0.9539 1.0497
5.44 0.8747 0.9961 1.0929
5.46 0.9350 1.0394 1.1377
5.48 0.9897 1.0835 1.1837
5.50 1.0382 1.1283 1.2307
5.52 1.0806 1.1737 1.2785
5.54 1.1166 1.2199 1.3269
5.56 1.1454 1.2671 1.3759
5.58 1.1661 1.3158 1.4254
5.60 1.1788 1.3659 1.4756
5.62 1.1864 1.4176 1.5265
5.64 1.1939 1.4705 1.5782
5.66 1.2079 1.5241 1.6305
5.68 1.2341 1.5775 1.6834
5.70 1.2757 1.6304 1.7365
5.72 1.3318 1.6826 1.7897
5.74 1.3982 1.7343 1.8430
5.76 1.4684 1.7861 1.8968
5.78 1.5367 1.8383 1.9518
5.80 1.5992 1.8917 2.0087
5.82 1.6557 1.9464 2.0677
5.84 1.7091 2.0027 2.1290
5.86 1.7636 2.0609 2.1925
5.88 1.8230 2.1210 2.2582
5.90 1.8890 2.1830 2.3260
5.92 1.9605 2.2469 2.3961
5.94 2.0343 2.3121 2.4681
5.96 2.1071 2.3782 2.5414
5.98 2.1772 2.4448 2.6146
6.00 2.2454 2.5113 2.6863
6.02 2.3150 2.5779 2.7551
6.04 2.3903 2.6446 2.8199
6.06 2.4747 2.7121 2.8805
6.08 2.5698 2.7805 2.9374
6.10 2.6747 2.8501 2.9914
6.12 2.7874 2.9205 3.0433
6.14 2.9056 2.9911 3.0941
6.16 3.0269 3.0613 3.1441
6.18 3.1491 3.1306 3.1939
6.20 3.2683 3.1984 3.2438
6.22 3.3791 3.2650 3.2944
6.24 3.4745 3.3302 3.3462
6.26 3.5487 3.3940 3.3996
6.28 3.5989 3.4562 3.4548
6.30 3.6268 3.5162 3.5117
6.32 3.6388 3.5736 3.5696
6.34 3.6440 3.6280 3.6279
6.36 3.6512 3.6799 3.6857
6.38 3.6673 3.7299 3.7423
```

Each is summed from zero, a row standing for 0.01 eV on either side, and the table gives the photon energy by which the area reaches each value. Areas are used since the mesh leaves spikes in the curve itself.

| Area under ε₂ from zero (eV) | Reached at rest by (eV) | At 300 K, pattern 1 (eV) | At 300 K, pattern 2 (eV) | Shift (meV) |
| --- | --- | --- | --- | --- |
| 0.01 | 4.807 | 4.598 | 4.516 | −250 ± 41 |
| 0.03 | 4.927 | 4.776 | 4.642 | −218 ± 67 |
| 0.1 | 5.220 | 5.041 | 4.954 | −222 ± 44 |
| 0.3 | 5.515 | 5.363 | 5.306 | −180 ± 29 |
| 1 | 5.981 | 5.858 | 5.809 | −147 ± 24 |

The area in each window, in eV, shows how the motion changes the absorption there.

| Window (eV) | At rest | At 300 K |
| --- | --- | --- |
| 4.0 to 4.5 | 0.0000 | 0.0057 ± 0.0023 |
| 4.5 to 5.0 | 0.0434 | 0.0950 ± 0.0139 |
| 5.0 to 5.5 | 0.2411 | 0.3658 ± 0.0155 |
| 5.5 to 6.0 | 0.7576 | 0.9189 ± 0.0307 |

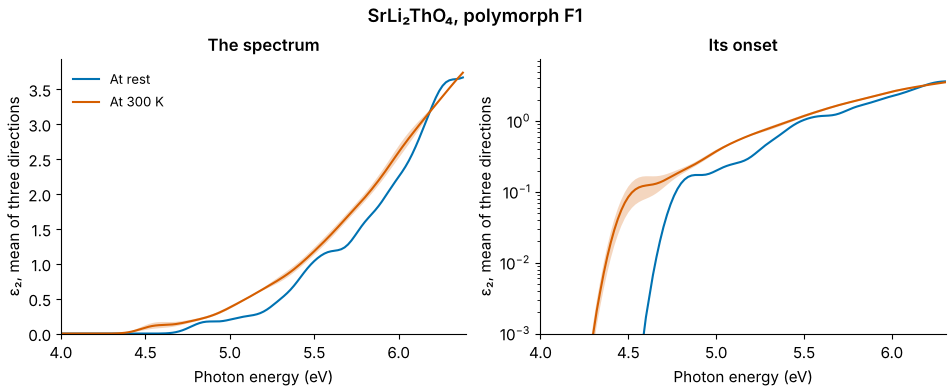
The imaginary part of the permittivity in a supercell of 96 atoms, at rest and displaced as at 300 K, on a linear and a logarithmic scale. The shading spans the two pairs of arrangements. Both curves have the same Gaussian smearing of 0.1 eV.

### Limits

The mesh's least gap at rest is 4.71 eV, against 4.55 eV at the wave vectors where the gap's shift is followed. A mesh this coarse can leave false peaks in either curve, and no finer one was tried.

The smallest areas can follow the smearing's tail and each arrangement's outermost levels, whose least gaps on the mesh are 4.46, 4.45, 4.44 and 4.42 eV. Those depend on the supercell's size, so these shifts aren't the gap's.

Electrons and holes don't interact, the gap is that of r²SCAN+rVV10, and spin–orbit coupling, thermal expansion and polar waves longer than the supercell are left out.

The bars are half the difference between two pairs of arrangements, and at least one in the last digit. They cover sampling alone, and two pairs can agree by chance.

The displacements are those of PET-MAD's harmonic phonons, and DFT's restoring work on them is 1.10 times the harmonic one.

### Wall time and hardware

VASP, r²SCAN+rVV10, self-consistent density and optical spectrum of a supercell of 96 atoms: 37 min of wall time in one run, on 60 virtual x86-64 CPUs of shared hosts, with one rank on each or on every other one
VASP, r²SCAN+rVV10, self-consistent density and optical spectrum of a supercell of 96 atoms: a median of 45.5 min of wall time each (32 to 56 over 4 runs, to the nearest minute), on 16 virtual x86-64 CPUs of shared hosts
